# Isotope shifts of the vibrations: Li5H2NO2, polymorph S26

The nominal charges in Li5H2NO2 are Li +1, H +1, N -3 and O -2.

The modes are from r²SCAN+rVV10, in our DFT code.

Changing an isotope changes the masses and leaves the force constants alone, so the shifts show which atoms each line belongs to. The dynamical matrix was built again from the force constants that were calculated for the vibrations at Γ, with each of the elements below in turn given another mass, and modes were paired by the overlap of their eigenvectors. A star marks a pair whose squared overlap is under 0.7, where the new mass mixes neighbouring modes and the shift means little. The masses are physical constants.

| Element | Usual mass (amu) | Substituted mass (amu) |
| --- | --- | --- |
| H | 1.008 | 2.014 |
| Li | 6.940 | 6.015 |
| N | 14.007 | 15.000 |
| O | 15.999 | 17.999 |

| cm⁻¹ | Symmetry | H's share (%), and shift with ²H (cm⁻¹) | Li's share (%), and shift with ⁶Li (cm⁻¹) | N's share (%), and shift with ¹⁵N (cm⁻¹) | O's share (%), and shift with ¹⁸O (cm⁻¹) |
| --- | --- | --- | --- | --- | --- |
| 78.1 | A | 15, -6.51 | 36, 1.90 | 27, -0.73 | 23, -1.09 |
| 90.0 | A | 6, -2.59 | 42, 2.65 | 23, -0.72 | 29, -1.58 |
| 116.4 | A | 25, -13.46 | 30, 2.34 | 27, -1.10 | 18, -1.31 |
| 131.1 | A | 7, -5.15 | 43, 3.84 | 28, -1.28 | 22, -1.78 |
| 135.9 | A | 22, -6.93* | 43, 4.05 | 15, -0.71 | 21, -1.71 |
| 166.7 | A | 4, -3.19 | 40, 4.59 | 23, -1.35 | 32, -3.35 |
| 176.4 | A | 43, -37.14 | 37, 4.18 | 15, -0.94 | 6, -0.74 |
| 178.8 | A | 19, -16.99* | 50, 5.93 | 13, -0.84 | 19, -1.95 |
| 183.7 | A | 9, -7.76 | 56, 7.28 | 22, -1.42 | 14, -1.60 |
| 194.5 | A | 5, -5.99* | 69, 9.29 | 8, -0.53 | 19, -2.33 |
| 200.8 | A | 13, -9.42* | 55, 7.16 | 20, -1.45 | 12, -1.59 |
| 204.7 | A | 24, -22.54* | 44, 5.77 | 21, -1.57 | 11, -1.48 |
| 209.4 | A | 13, -10.45* | 48, 6.77 | 25, -1.95 | 14, -1.85 |
| 212.9 | A | 6, -6.56* | 71, 10.62 | 12, -0.89 | 11, -1.59 |
| 216.4 | A | 9, -7.91* | 48, 7.48 | 26, -2.00 | 18, -2.54 |
| 220.0 | A | 6, -4.99* | 58, 8.66 | 21, -1.61 | 15, -2.12 |
| 222.0 | A | 1, -1.74* | 86, 13.44* | 3, -0.23 | 10, -1.44 |
| 224.7 | A | 10, -13.56* | 51, 7.91 | 28, -2.21 | 11, -1.55 |
| 228.8 | A | 8, 0.29* | 62, 7.38* | 16, -1.58 | 15, -2.14 |
| 230.2 | A | 9, -4.68* | 58, 10.11* | 15, -1.11 | 17, -2.56 |
| 234.0 | A | 5, -3.71* | 64, 11.02* | 14, -1.15 | 17, -2.66 |
| 236.1 | A | 12, 5.04* | 62, 9.13* | 12, -1.04 | 15, -2.28 |
| 239.4 | A | 6, -16.42* | 68, 10.74* | 8, -0.70 | 18, -2.69 |
| 240.7 | A | 8, -2.52* | 59, 10.98* | 18, -1.50 | 14, -2.12 |
| 241.2 | A | 11, -6.37* | 61, 9.92* | 14, -1.20 | 14, -2.19 |
| 246.2 | A | 6, -2.38* | 76, 14.59* | 9, -0.70 | 10, -1.51 |
| 251.7 | A | 16, 10.50* | 46, 8.36* | 29, -2.62 | 9, -1.64 |
| 253.9 | A | 12, -7.96* | 43, 8.66 | 29, -2.36 | 16, -2.46 |
| 261.9 | A | 32, -72.50* | 39, 6.73 | 18, -1.67 | 11, -1.82 |
| 265.0 | A | 32, -16.61* | 31, 6.27 | 30, -2.81 | 7, -1.20 |
| 270.2 | A | 13, -11.84* | 55, 10.38 | 24, -2.36 | 8, -1.33 |
| 280.2 | A | 6, -4.08 | 64, 9.65* | 18, -1.97 | 12, -2.86 |
| 284.6 | A | 23, -19.18* | 55, 10.63 | 15, -1.46 | 8, -1.73 |
| 287.5 | A | 11, -7.21* | 54, 10.65* | 17, -1.73 | 18, -3.46* |
| 290.2 | A | 13, -3.84* | 54, 12.02* | 22, -2.12 | 11, -1.85 |
| 293.0 | A | 7, -8.69* | 64, 12.83 | 20, -1.88 | 10, -2.14 |
| 297.1 | A | 11, -8.82* | 43, 10.20* | 24, -2.56 | 23, -4.36 |
| 306.3 | A | 6, -14.70* | 36, 7.42 | 30, -3.23 | 28, -6.81* |
| 307.0 | A | 9, -6.52* | 34, 7.78 | 32, -3.34 | 25, -5.24 |
| 311.9 | A | 17, 0.25* | 32, 6.43 | 27, -3.43* | 24, -4.45 |
| 313.8 | A | 7, -10.26* | 61, 14.37 | 21, -1.37 | 11, -2.72 |
| 316.0 | A | 9, -10.19 | 26, 5.72 | 52, -5.94* | 13, -3.51* |
| 320.9 | A | 11, -13.32* | 45, 9.48* | 22, -2.80 | 22, -4.03* |
| 324.1 | A | 4, -6.74* | 36, 7.42* | 13, -1.65 | 47, -9.71* |
| 326.0 | A | 4, -3.50* | 47, 9.01* | 18, -1.71 | 31, -6.29* |
| 329.8 | A | 4, -0.86* | 52, 8.00* | 18, -1.78* | 26, -7.10* |
| 330.6 | A | 5, -5.89* | 51, 11.07* | 20, -1.10 | 24, -4.88* |
| 331.3 | A | 5, -11.81* | 41, 12.57* | 37, -5.07* | 17, -4.29* |
| 335.1 | A | 8, 5.21* | 45, 10.97* | 9, -1.02 | 38, -6.13* |
| 340.0 | A | 6, -9.74* | 44, 11.25* | 16, -2.09 | 34, -7.10 |
| 341.6 | A | 2, -2.14* | 62, 14.11* | 10, -1.26 | 26, -6.13* |
| 344.1 | A | 5, -11.76* | 34, 8.84 | 22, -2.39 | 38, -5.91* |
| 349.8 | A | 10, -13.57* | 34, 12.27* | 31, -4.19 | 25, -5.03* |
| 349.9 | A | 7, -6.27* | 37, 8.29* | 15, -1.64 | 41, -8.12* |
| 352.9 | A | 7, -5.97* | 42, 7.77* | 16, -0.84* | 35, -9.40* |
| 354.0 | A | 8, -9.03* | 42, 9.34* | 24, -4.12* | 26, -5.60* |
| 355.5 | A | 6, -3.44* | 54, 16.51* | 12, -1.17 | 28, -5.15* |
| 359.6 | A | 3, -0.94* | 51, 14.51* | 10, -0.90 | 36, -7.37 |
| 364.8 | A | 3, -3.53 | 54, 17.35* | 8, -1.10 | 36, -7.61* |
| 367.0 | A | 6, -16.63* | 50, 10.70* | 20, -2.19 | 24, -4.50* |
| 370.9 | A | 2, -6.86* | 60, 13.79* | 16, -2.05 | 23, -6.94* |
| 371.3 | A | 6, 1.32* | 54, 12.74* | 12, -1.42 | 28, -5.75* |
| 378.0 | A | 3, -7.57* | 53, 15.82* | 16, -1.73 | 28, -5.26* |
| 379.7 | A | 4, -8.93* | 34, 11.95* | 19, -2.25 | 42, -8.87 |
| 382.0 | A | 7, -2.40* | 29, 7.74* | 11, -1.48 | 54, -12.79* |
| 386.2 | A | 3, -8.79* | 55, 8.71* | 11, -2.02* | 30, -11.18* |
| 386.8 | A | 9, 1.35* | 53, 27.72* | 12, -1.04* | 25, -7.94* |
| 390.1 | A | 4, 0.29* | 45, 9.96* | 16, -2.04 | 34, -5.81* |
| 393.0 | A | 2, -2.42 | 28, 8.98* | 15, -1.88 | 54, -11.32* |
| 395.1 | A | 3, -0.88* | 30, 8.14* | 7, -0.84 | 60, -15.07* |
| 395.2 | A | 2, 0.66* | 41, 9.23* | 4, -0.44 | 54, -12.22* |
| 399.9 | A | 4, -3.47* | 33, 8.88* | 2, -0.16 | 60, -14.38* |
| 400.5 | A | 1, -1.08* | 37, 4.92* | 10, -1.38 | 52, -9.87* |
| 402.9 | A | 4, -3.29* | 35, 12.93* | 14, -1.96 | 47, -10.14 |
| 404.6 | A | 6, 0.78* | 30, 8.55* | 3, -0.39 | 61, -15.53* |
| 408.5 | A | 18, -6.51* | 38, 11.43* | 5, -0.66 | 40, -9.73* |
| 409.7 | A | 3, -4.77* | 38, 13.03* | 2, -0.26 | 58, -14.04* |
| 410.7 | A | 4, 1.93* | 41, 13.93* | 3, -0.43 | 52, -9.70* |
| 413.5 | A | 2, -4.41* | 40, 15.88* | 11, -1.38 | 46, -9.84* |
| 415.5 | A | 7, 3.89* | 36, 11.08* | 10, -1.31 | 47, -10.72* |
| 416.5 | A | 6, -8.30* | 40, 12.23* | 5, -0.71 | 49, -11.83* |
| 420.3 | A | 3, -4.77* | 36, 10.98* | 3, -0.43 | 58, -14.24 |
| 421.1 | A | 6, 0.42* | 56, 21.71* | 3, -0.45 | 35, -6.03* |
| 422.5 | A | 4, 1.01* | 34, 10.10* | 4, -0.50 | 58, -13.51* |
| 424.2 | A | 3, -5.45* | 56, 17.03* | 4, -0.52 | 37, -7.08* |
| 425.9 | A | 3, -8.51* | 32, 9.52* | 8, -0.98 | 57, -14.37* |
| 426.8 | A | 3, 1.13* | 31, 11.58* | 6, -0.81 | 60, -14.37* |
| 428.9 | A | 5, -3.45* | 36, 10.13* | 4, -0.46 | 56, -14.87* |
| 434.6 | A | 3, 0.71* | 52, 15.55* | 3, -0.37 | 43, -11.33* |
| 437.8 | A | 8, 8.66* | 46, 15.55* | 3, -0.46 | 43, -11.11* |
| 441.9 | A | 5, -3.78* | 42, 10.80* | 6, -0.80 | 47, -13.00* |
| 444.4 | A | 8, -3.71* | 42, 12.72* | 8, -1.27 | 42, -13.82* |
| 448.4 | A | 1, 0.16* | 32, 11.09* | 5, -0.79 | 61, -14.78* |
| 450.4 | A | 4, 1.58* | 50, 17.20* | 9, -1.41 | 37, -9.37* |
| 454.0 | A | 2, -3.16* | 44, 11.75* | 5, -0.85 | 49, -14.99* |
| 456.0 | A | 5, 4.04* | 36, 13.42* | 9, -1.50 | 50, -6.00* |
| 457.4 | A | 2, -1.63* | 38, 16.61* | 6, -0.78 | 53, -13.31* |
| 459.6 | A | 6, -16.58* | 39, 16.24* | 6, -1.23 | 49, -12.89* |
| 462.5 | A | 4, -4.66* | 36, 14.38 | 7, -1.06 | 52, -12.10* |
| 465.6 | A | 9, -1.95* | 46, 17.84* | 5, -0.77 | 40, -8.23 |
| 466.8 | A | 10, -0.38* | 44, 16.32* | 15, -1.59 | 30, -4.63* |
| 474.2 | A | 12, -12.34* | 60, 21.62* | 6, -0.91 | 22, -5.39 |
| 481.1 | A | 21, -10.85* | 55, 22.07* | 7, -0.99 | 18, -3.31* |
| 481.7 | A | 22, -51.41* | 51, 14.96* | 6, -0.84 | 21, -5.38 |
| 489.3 | A | 26, -4.58* | 53, 21.04 | 5, -0.79 | 15, -3.45 |
| 497.4 | A | 39, 6.60* | 43, 15.20 | 4, -0.71 | 13, -2.97 |
| 505.5 | A | 11, -5.69* | 80, 28.11* | 1, -0.19 | 8, -1.22* |
| 509.0 | A | 24, -20.26* | 54, 18.27 | 2, -0.39 | 20, -5.95* |
| 515.8 | A | 18, 0.56* | 73, 24.62* | 3, -0.57 | 6, -1.47 |
| 518.0 | A | 19, 9.10* | 74, 27.20* | 2, -0.37 | 5, -1.21 |
| 524.6 | A | 18, 10.98* | 70, 27.88* | 3, -0.48 | 9, -2.10 |
| 526.0 | A | 17, 14.68* | 75, 29.35* | 3, -0.42 | 5, -1.21 |
| 533.6 | A | 22, -59.38* | 68, 29.13 | 4, -0.74 | 6, -1.47 |
| 538.8 | A | 10, -21.02* | 84, 32.78 | 2, -0.32 | 4, -1.17 |
| 540.2 | A | 6, 1.37* | 88, 36.00 | 1, -0.17 | 5, -1.29 |
| 546.0 | A | 5, 0.49* | 91, 33.88* | 0, -0.07 | 4, -1.18 |
| 547.6 | A | 7, -180.11* | 88, 37.52* | 1, -0.18 | 4, -1.04 |
| 552.7 | A | 5, -0.73* | 91, 37.37 | 1, -0.13 | 3, -0.77 |
| 555.8 | A | 12, -9.50* | 83, 36.44* | 1, -0.23 | 4, -1.17 |
| 560.3 | A | 25, -29.11* | 67, 24.07* | 3, -0.55 | 5, -1.35 |
| 562.2 | A | 26, 1.18* | 68, 32.27* | 2, -0.41 | 4, -0.98 |
| 565.0 | A | 11, -20.49* | 85, 34.72 | 1, -0.19 | 3, -0.73 |
| 567.2 | A | 5, -1.64* | 92, 38.80 | 1, -0.12 | 2, -0.50 |
| 572.4 | A | 8, 3.81* | 90, 37.81 | 1, -0.19 | 2, -0.45 |
| 580.7 | A | 8, -10.13* | 90, 43.47* | 1, -0.17 | 2, -0.46 |
| 582.2 | A | 3, 1.07* | 94, 39.40* | 1, -0.23 | 2, -0.53 |
| 584.8 | A | 21, -4.46* | 77, 30.10* | 1, -0.24 | 1, -0.43 |
| 591.3 | A | 8, 3.33* | 88, 37.95* | 1, -0.20 | 3, -0.93 |
| 592.6 | A | 22, -209.87* | 71, 30.65* | 3, -0.55 | 4, -1.29 |
| 595.9 | A | 12, -9.77* | 83, 40.52* | 2, -0.31 | 3, -0.78 |
| 598.4 | A | 25, -7.89* | 70, 35.38* | 4, -0.66 | 2, -0.49 |
| 602.7 | A | 11, -9.42* | 87, 39.56* | 1, -0.18 | 2, -0.50 |
| 607.6 | A | 4, 9.09* | 92, 41.85 | 1, -0.13 | 3, -1.09 |
| 609.1 | A | 17, -11.96* | 77, 36.29* | 1, -0.24 | 5, -1.79 |
| 615.0 | A | 9, -5.65* | 88, 39.08* | 1, -0.14 | 2, -0.72 |
| 618.8 | A | 13, -6.34* | 82, 40.80* | 1, -0.16 | 4, -1.23 |
| 629.2 | A | 8, 8.18* | 88, 40.74 | 1, -0.22 | 3, -1.13 |
| 632.5 | A | 4, -1.76* | 90, 40.99* | 1, -0.29 | 5, -1.93 |
| 634.4 | A | 7, 2.13* | 87, 42.23* | 1, -0.21 | 5, -1.14 |
| 640.8 | A | 7, 0.71* | 87, 43.00 | 2, -0.32 | 5, -1.65 |
| 646.7 | A | 12, 2.15* | 82, 30.78* | 3, -0.55 | 3, -1.18 |
| 657.0 | A | 28, -436.26* | 59, 37.24* | 3, -0.70 | 9, -3.29 |
| 662.1 | A | 21, 30.47* | 70, 35.42* | 1, -0.20 | 8, -2.81 |
| 680.3 | A | 6, -2.17* | 83, 40.43* | 3, -0.74 | 8, -3.12 |
| 683.8 | A | 6, -9.32* | 90, 46.48 | 0, -0.10 | 4, -1.40 |
| 687.0 | A | 3, -2.98* | 93, 49.86* | 0, -0.04 | 4, -1.30 |
| 689.8 | A | 4, -1.23* | 95, 47.76 | 0, -0.09 | 1, -0.50 |
| 701.7 | A | 29, 15.10* | 54, 23.28* | 5, -1.29 | 12, -5.63 |
| 705.7 | A | 8, 5.10* | 75, 40.72* | 4, -0.80 | 13, -5.09 |
| 712.8 | A | 16, 10.31* | 72, 38.33* | 1, -0.15 | 12, -4.63 |
| 719.2 | A | 70, -162.42* | 24, 10.59* | 4, -0.85 | 2, -0.47 |
| 724.3 | A | 8, -3.80* | 66, 36.36 | 1, -0.16 | 26, -10.18 |
| 730.7 | A | 9, -2.23* | 77, 44.25 | 2, -0.43 | 12, -4.92* |
| 732.8 | A | 14, -347.50* | 69, 34.88* | 1, -0.26 | 16, -4.83* |
| 734.8 | A | 51, -129.65* | 42, 29.78* | 4, -0.84 | 4, -1.18 |
| 741.7 | A | 21, -4.86* | 74, 48.63 | 3, -0.62 | 2, -0.51 |
| 791.4 | A | 71, -95.04* | 25, 16.89 | 3, -0.99 | 2, -0.74 |
| 792.0 | A | 69, -191.84* | 25, 18.77* | 4, -0.80 | 2, -0.64 |
| 835.3 | A | 91, -212.91* | 7, 5.52 | 1, -0.35 | 1, -0.24 |
| 1497.3 | A | 92, -396.98 | 0, 0.08 | 8, -3.99 | 0, 0.00 |
| 1552.0 | A | 93, -417.03 | 0, 0.16 | 7, -3.59 | 0, -0.02 |
| 1569.7 | A | 93, -420.44 | 0, 0.23 | 7, -3.61 | 0, 0.00 |
| 1579.3 | A | 93, -424.67 | 0, 0.26 | 7, -3.51 | 0, 0.00 |
| 1604.9 | A | 94, -435.93 | 0, 0.48 | 6, -3.08 | 0, -0.02 |
| 1624.8 | A | 94, -439.27 | 0, 0.39 | 6, -3.31 | 0, -0.01 |
| 3391.5 | A | 95, -934.01 | 0, 0.01 | 5, -5.50 | 0, 0.00 |
| 3392.4 | A | 95, -933.47 | 0, 0.00 | 5, -5.48 | 0, 0.00 |
| 3412.9 | A | 96, -944.80 | 0, 0.01 | 4, -4.97 | 0, 0.00 |
| 3415.0 | A | 96, -945.75 | 0, 0.01 | 4, -4.92 | 0, 0.00 |
| 3447.3 | A | 92, -916.15 | 0, 0.01 | 8, -8.69 | 0, 0.00 |
| 3452.3 | A | 95, -951.32* | 0, 0.01 | 5, -7.24* | 0, 0.00 |
| 3454.4 | A | 94, -919.29* | 0, 0.01 | 6, -6.49* | 0, 0.00 |
| 3459.7 | A | 95, -955.60 | 0, 0.00 | 5, -5.49 | 0, 0.00 |
| 3494.2 | A | 92, -926.08 | 0, 0.01 | 8, -9.14 | 0, 0.00 |
| 3501.7 | A | 92, -929.03 | 0, 0.01 | 8, -9.05 | 0, 0.00 |
| 3515.1 | A | 92, -932.98 | 0, 0.02 | 8, -9.03 | 0, 0.00 |
| 3526.1 | A | 92, -937.61 | 0, 0.01 | 8, -8.91 | 0, 0.00 |

For a small change of mass, or a mode that the element dominates, and unless the mode mixes with a near one of its own symmetry, a shift is close to ω[√(1 − s(1 − m/m′)) − 1], where m and m′ are the two masses and s is the element's share of the kinetic energy. That is exact for a diatomic molecule, and for any mode to first order in the change of mass. For the mode at 3460 cm⁻¹ (A) with ²H that is 3459.7 × [√(1 − 0.951 × 0.4995) − 1] = -953.05 cm⁻¹, against -955.60 from the whole matrix. The shifts are harmonic, and leave out the change of volume and the disorder of a mixture of isotopes.

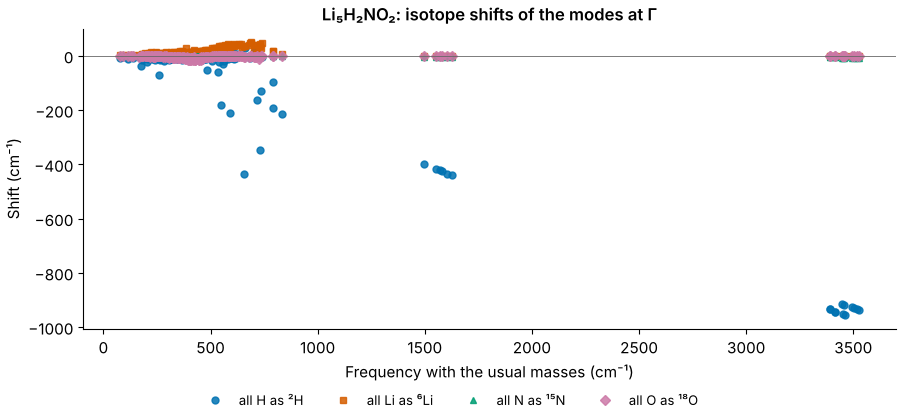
How far each real mode at Γ of polymorph S26 of Li5H2NO2 moves when all atoms of one element are given another isotope's mass.

Further known sources of error: a numerical error that none of the above covers.
